# Polymorphs under pressure: Ce3Tl2Zn2O9, polymorph S1

DFT here is VASP in r²SCAN+rVV10.

The nominal charges in Ce3Tl2Zn2O9 are Ce +4, Tl +1, Zn +2 and O -2.

## The polymorphs of Ce3Tl2Zn2O9 under pressure

Pressure favours the denser polymorph, since its free energy rises at a rate equal to its volume. All are counted from S1, which has the lowest free energy at 300 K among those calculated in DFT, though it need not have the lowest static energy. To first order, one that lies ΔF above it and differs in volume by ΔV overtakes it at P = −ΔF/ΔV, where one GPa times one Å³ is 6.2415 meV. The static energy ΔE gives a second estimate, without vibrations or the orderings' entropy.

No new runs are needed for this. A static energy is that of the polymorph's lowest state, as it was relaxed for the ranking in r²SCAN+rVV10, with no spin–orbit coupling, and a volume is the mean over its states by their shares at 300 K. The free energies are those of the polymorphs' ranking, which adds the learned potential's harmonic vibrations and the orderings' entropy to DFT's energies. A relaxation settles a volume only roughly, so a ΔV within a chosen 0.5%, here 0.076 Å³/atom, is taken to leave the crossing unresolved.

| polymorph | volume (Å³/atom) | ΔV (Å³/atom) | ΔF at 300 K (meV/atom) | static ΔE (meV/atom) | crossing at 300 K (GPa) | static crossing (GPa) |
| --- | --- | --- | --- | --- | --- | --- |
| S1 | 15.152 | 0.000 | 0.00 | 0.00 | — | — |
| S33 | 14.834 | -0.318 | +6.43 | +7.71 | 3.24 | 3.88 |
| S40 | 14.832 | -0.320 | +6.64 | +8.00 | 3.32 | 4.01 |
| S27 | 15.156 | +0.004 | +7.62 | +8.26 | unresolved | unresolved |
| S22 | 15.278 | +0.126 | +8.12 | +7.82 | none | none |
| S84 | 14.806 | -0.346 | +9.82 | +11.46 | 4.55 | 5.31 |
| S44 | 15.191 | +0.039 | +9.83 | +10.14 | unresolved | unresolved |
| S45 | 15.186 | +0.034 | +10.34 | +10.25 | unresolved | unresolved |
| S147 | 14.888 | -0.264 | +11.09 | +13.64 | 6.73 | 8.28 |

warning: The lowest state at rest needn't stay the lowest under pressure. With every state's own energy and volume, the crossing without vibrations is between F1-1, a state of S1, and S33, at 1.03 and 7.71 meV/atom and 14.883 and 14.834 Å³/atom, which put it at 22 GPa, beyond the reach of first order.

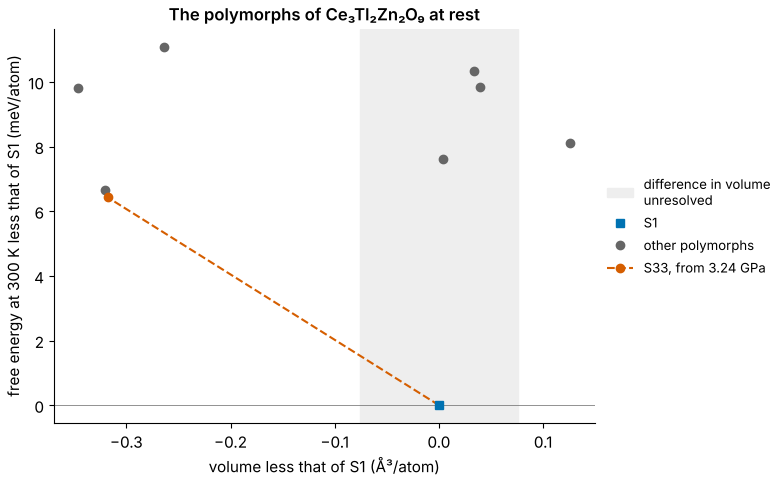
Each polymorph's free energy at 300 K against its static volume, both counted from those of S1. Pressure favours the points to the left. A dashed line leads to each polymorph that takes over, and its steepness is proportional to the pressure at which it does.

First order neglects that two polymorphs may compress differently, so it holds only at a pressure that is small beside the bulk modulus. That of S1 is 72.1 GPa, and the order is followed to a fifth of it, 14.4 GPa. At 300 K, S33 takes over from S1 at 6.43/(0.318 × 6.2415) = 3.24 GPa. Moving their difference in volume by 0.076 either way makes that 2.61 to 4.26 GPa, and each meV per atom of error in their free energies moves it by 0.50 GPa. Allowing for a volume that is up to 0.076 Å³/atom smaller than calculated, S40 might overtake S1 below 3.24 GPa. Allowing for a volume that is up to 0.076 Å³/atom smaller than calculated, S40 and S84 might overtake S33 below 14.4 GPa.

### How far to trust it

The thermal terms are the learned potential's and harmonic, which is poor for a polymorph with soft modes, and nothing here measures their error. The volumes are static ones at rest, so thermal expansion is left out. Only polymorphs that were calculated in DFT are compared, so a denser one that is high at rest would be missed, and so would decomposition into other compounds.
